# Carrier masses and polarons: Cs2KZn6H12Au3N6O30, polymorph F1

The bands are VASP's, in r²SCAN, with a Hubbard U where the polymorph has one.

The nominal charges in Cs2KZn6H12Au3N6O30 are Cs +1, K +1, Zn +2, H +1, Au +1, N +5 and O -2.

## Carrier masses and polarons of Cs2KZn6H12Au3N6O30 (F1)

The values are those of one ordering, F1-1, which stands for 94% of the polymorph at 300 K. The other orderings are left out, and so is the scattering by disorder.

### The bands

The cell, in Å, is the one relaxed in r²SCAN+rVV10, with 60 atoms. Tensors below are in its Cartesian frame, directions in square brackets are the nearest short multiples of its vectors, within 8°, and k-points are fractions of its reciprocal vectors.

```
    8.5022    -0.0224    -0.0370
   -3.2147     7.9271    -0.0258
   -1.3857    -2.1156    11.2980
```

The density was found in r²SCAN without spin–orbit coupling, in VASP, with plane waves to 500 eV on a 4×4×3 mesh. rVV10, which serves the forces, is left out.

VASP printed these iterations, with the energy, its change and the residuals:

```
       N       E                     dE             d eps       ncg     rms          rms(c)
DAV:   1    -0.597718065573E+03   -0.59772E+03   -0.99395E+00 20128   0.239E+01    0.511E+00
DAV:   2    -0.597552700368E+03    0.16537E+00   -0.12686E+00 20936   0.184E+01    0.439E+00
DAV:   3    -0.597560666549E+03   -0.79662E-02   -0.20191E-01 24152   0.384E+00    0.310E+00
DAV:   4    -0.597561817521E+03   -0.11510E-02   -0.37854E-02 23896   0.216E+00    0.327E-01
DAV:   5    -0.597561085302E+03    0.73222E-03   -0.11366E-02 22160   0.130E+00    0.156E-01
DAV:   6    -0.597561189048E+03   -0.10375E-03   -0.29514E-03 21288   0.434E-01    0.111E-01
DAV:   7    -0.597561112251E+03    0.76797E-04   -0.46108E-04 12776   0.408E-01    0.591E-02
DAV:   8    -0.597561038815E+03    0.73436E-04   -0.14251E-04 10184   0.276E-01    0.281E-02
DAV:   9    -0.597561022692E+03    0.16124E-04   -0.87924E-05  9744   0.868E-02    0.141E-02
DAV:  10    -0.597561013563E+03    0.91288E-05   -0.54440E-05  9440   0.694E-02
   1 F= -.59756101E+03 E0= -.59756101E+03  d E =-.183990E-47
```

Transport needs the bands' slopes within a few kT of each edge, which a uniform mesh smooths over where a valley is narrow. So the levels were found on a 6×6×4 mesh. No band bends sharply enough near an edge to need a finer spacing there. The mesh has 76 distinct k-points. 8 valence and 7 conduction bands come within 1.2 eV of the edges, and BoltzTraP2 fitted each by a Fourier series that reaches 86 Å in real space. The density, the levels and the fit took 9546 s on 16 CPUs (AMD EPYC).

These are the levels in eV that VASP returned at those k-points, beginning with the nearest to either edge. V1 is the highest valence level and C1 the lowest conduction level.

| k | V3 | V2 | V1 | C1 | C2 | C3 |
| --- | --- | --- | --- | --- | --- | --- |
| (0, 0, 0.5) | 0.7861 | 1.0247 | 1.5232 | 4.0049 | 4.1285 | 4.5045 |
| (0, 0, 0.25) | 0.7876 | 1.0251 | 1.5225 | 4.0070 | 4.1263 | 4.5074 |
| (0.167, −0.333, 0) | 0.8076 | 1.0197 | 1.4839 | 3.9731 | 4.2832 | 4.6028 |
| (0, 0, 0) | 0.7889 | 1.0254 | 1.5217 | 4.0090 | 4.1240 | 4.5110 |
| (0.167, −0.333, −0.25) | 0.8084 | 1.0189 | 1.4848 | 3.9739 | 4.2839 | 4.6057 |
| (0.333, 0.5, 0) | 0.8126 | 1.0399 | 1.4284 | 3.9739 | 4.3348 | 4.6036 |
| (0.167, 0.5, 0) | 0.8344 | 1.0156 | 1.4818 | 3.9741 | 4.3180 | 4.6167 |
| (0.5, 0.5, 0) | 0.7969 | 1.0557 | 1.3943 | 3.9743 | 4.3438 | 4.5949 |
| (0, 0.5, 0) | 0.8442 | 1.0051 | 1.5037 | 3.9746 | 4.3101 | 4.6217 |
| (0.333, −0.333, 0) | 0.7918 | 1.0454 | 1.4299 | 3.9746 | 4.3112 | 4.5844 |
| (0.333, −0.333, −0.25) | 0.7927 | 1.0450 | 1.4307 | 3.9752 | 4.3113 | 4.5922 |
| (0.167, 0.5, 0.25) | 0.8348 | 1.0158 | 1.4824 | 3.9758 | 4.3181 | 4.6140 |
| (0.333, 0.5, 0.25) | 0.8132 | 1.0395 | 1.4294 | 3.9760 | 4.3344 | 4.5971 |
| (0, 0.5, 0.25) | 0.8444 | 1.0052 | 1.5042 | 3.9764 | 4.3105 | 4.6197 |
| (0.167, 0.5, −0.25) | 0.8349 | 1.0149 | 1.4826 | 3.9764 | 4.3180 | 4.6113 |
| (0.333, 0.5, −0.25) | 0.8139 | 1.0389 | 1.4294 | 3.9765 | 4.3343 | 4.5979 |
| (0, 0.167, 0.5) | 0.8089 | 1.0204 | 1.5182 | 3.9935 | 4.1909 | 4.5296 |
| (0.5, 0.5, 0.25) | 0.7981 | 1.0549 | 1.3955 | 3.9768 | 4.3432 | 4.5891 |
| (0.167, −0.333, 0.25) | 0.8072 | 1.0193 | 1.4849 | 3.9770 | 4.2796 | 4.5869 |
| (0, 0.167, 0.25) | 0.8102 | 1.0203 | 1.5176 | 3.9899 | 4.1965 | 4.5370 |
| (0, 0.167, −0.25) | 0.8089 | 1.0210 | 1.5173 | 3.9964 | 4.1870 | 4.5358 |
| (0.167, −0.333, 0.5) | 0.8080 | 1.0185 | 1.4858 | 3.9778 | 4.2803 | 4.5901 |
| (0.167, 0.5, 0.5) | 0.8354 | 1.0150 | 1.4832 | 3.9782 | 4.3181 | 4.6077 |
| (0, 0.167, 0) | 0.8102 | 1.0210 | 1.5167 | 3.9926 | 4.1927 | 4.5446 |
| (0, 0.5, 0.5) | 0.8446 | 1.0052 | 1.5047 | 3.9783 | 4.3108 | 4.6172 |
| (0.333, −0.333, 0.25) | 0.7924 | 1.0444 | 1.4313 | 3.9783 | 4.3083 | 4.5705 |
| (0.333, 0.5, 0.5) | 0.8145 | 1.0384 | 1.4304 | 3.9786 | 4.3339 | 4.5916 |
| (0, 0.333, 0) | 0.8374 | 1.0104 | 1.5076 | 3.9787 | 4.2829 | 4.6277 |
| (0, 0.333, 0.25) | 0.8377 | 1.0100 | 1.5085 | 3.9787 | 4.2847 | 4.6239 |
| (0.333, −0.333, 0.5) | 0.7933 | 1.0439 | 1.4321 | 3.9789 | 4.3083 | 4.5783 |
| (0.5, 0.5, 0.5) | 0.7993 | 1.0540 | 1.3966 | 3.9792 | 4.3425 | 4.5835 |
| (0.5, 0.333, 0) | 0.8198 | 1.0733 | 1.3972 | 3.9800 | 4.3377 | 4.5901 |
| (0.5, 0.333, 0.25) | 0.8207 | 1.0734 | 1.3979 | 3.9801 | 4.3378 | 4.5934 |
| (0, 0.333, −0.25) | 0.8371 | 1.0107 | 1.5081 | 3.9820 | 4.2801 | 4.6150 |
| (0, 0.333, 0.5) | 0.8374 | 1.0102 | 1.5090 | 3.9821 | 4.2818 | 4.6053 |
| (0.167, 0.333, 0.25) | 0.8493 | 1.0268 | 1.4880 | 3.9829 | 4.3109 | 4.6134 |
| (0.167, −0.167, −0.25) | 0.7876 | 1.0311 | 1.4934 | 3.9829 | 4.2113 | 4.5456 |
| (0.333, 0.333, 0.25) | 0.8416 | 1.0606 | 1.4344 | 3.9831 | 4.3365 | 4.6017 |
| (0.5, 0.333, −0.25) | 0.8209 | 1.0723 | 1.3985 | 3.9832 | 4.3362 | 4.5768 |
| (0.333, 0.333, 0) | 0.8407 | 1.0602 | 1.4338 | 3.9833 | 4.3353 | 4.6048 |
| (0.167, 0.333, 0) | 0.8489 | 1.0265 | 1.4874 | 3.9834 | 4.3089 | 4.6180 |
| (0.5, 0.333, 0.5) | 0.8218 | 1.0723 | 1.3993 | 3.9834 | 4.3363 | 4.5801 |
| (0.167, −0.167, 0) | 0.7882 | 1.0314 | 1.4929 | 3.9855 | 4.2077 | 4.5368 |
| (0.333, −0.167, −0.25) | 0.8210 | 1.0631 | 1.4408 | 3.9858 | 4.2781 | 4.5663 |
| (0.167, 0.333, 0.5) | 0.8494 | 1.0269 | 1.4885 | 3.9859 | 4.3090 | 4.5945 |
| (0.333, 0.333, 0.5) | 0.8423 | 1.0601 | 1.4353 | 3.9860 | 4.3352 | 4.5859 |
| (0.333, 0.333, −0.25) | 0.8414 | 1.0597 | 1.4346 | 3.9862 | 4.3341 | 4.5894 |
| (0.167, 0.333, −0.25) | 0.8491 | 1.0266 | 1.4878 | 3.9863 | 4.3070 | 4.6015 |
| (0.167, −0.167, 0.5) | 0.7871 | 1.0305 | 1.4947 | 3.9871 | 4.2056 | 4.5318 |
| (0.333, −0.167, 0) | 0.8211 | 1.0627 | 1.4404 | 3.9884 | 4.2768 | 4.5485 |
| (0.333, −0.167, 0.5) | 0.8217 | 1.0623 | 1.4422 | 3.9884 | 4.2755 | 4.5492 |
| (0.167, −0.167, 0.25) | 0.7877 | 1.0308 | 1.4941 | 3.9899 | 4.2016 | 4.5236 |
| (0.5, 0.167, 0.25) | 0.8532 | 1.1002 | 1.4091 | 3.9907 | 4.3291 | 4.5775 |
| (0.333, −0.167, 0.25) | 0.8217 | 1.0619 | 1.4418 | 3.9911 | 4.2741 | 4.5332 |
| (0.5, 0.167, 0.5) | 0.8537 | 1.0999 | 1.4102 | 3.9922 | 4.3286 | 4.5617 |
| (0.167, 0, 0.5) | 0.8158 | 1.0343 | 1.5026 | 4.0017 | 4.1811 | 4.5143 |
| (0.167, 0, 0.25) | 0.8170 | 1.0339 | 1.5023 | 4.0050 | 4.1787 | 4.5069 |
| (0.5, 0.167, 0) | 0.8525 | 1.0997 | 1.4085 | 3.9931 | 4.3285 | 4.5692 |
| (0.167, 0, −0.25) | 0.8158 | 1.0349 | 1.5014 | 4.0029 | 4.1800 | 4.5270 |
| (0.167, 0, 0) | 0.8170 | 1.0346 | 1.5011 | 4.0063 | 4.1775 | 4.5195 |
| (0.333, 0.167, 0.25) | 0.8607 | 1.0766 | 1.4463 | 3.9944 | 4.3185 | 4.5668 |
| (0.5, 0.167, −0.25) | 0.8531 | 1.0994 | 1.4096 | 3.9946 | 4.3281 | 4.5539 |
| (0.333, 0.167, 0.5) | 0.8609 | 1.0770 | 1.4469 | 3.9957 | 4.3160 | 4.5564 |
| (0.167, 0.167, 0.25) | 0.8481 | 1.0329 | 1.4987 | 3.9959 | 4.2527 | 4.5468 |
| (0.167, 0.167, 0.5) | 0.8476 | 1.0335 | 1.4990 | 3.9977 | 4.2486 | 4.5427 |
| (0.167, 0.167, −0.25) | 0.8475 | 1.0337 | 1.4981 | 4.0007 | 4.2449 | 4.5566 |
| (0.333, 0.167, 0) | 0.8602 | 1.0762 | 1.4455 | 3.9970 | 4.3154 | 4.5753 |
| (0.5, 0, 0.5) | 0.8671 | 1.1097 | 1.4183 | 3.9970 | 4.3279 | 4.5464 |
| (0.167, 0.167, 0) | 0.8480 | 1.0331 | 1.4977 | 3.9989 | 4.2488 | 4.5634 |
| (0.333, 0, 0.5) | 0.8565 | 1.0743 | 1.4520 | 3.9983 | 4.2812 | 4.5355 |
| (0.333, 0.167, −0.25) | 0.8604 | 1.0765 | 1.4461 | 3.9983 | 4.3130 | 4.5629 |
| (0.5, 0, 0.25) | 0.8666 | 1.1094 | 1.4175 | 3.9988 | 4.3272 | 4.5488 |
| (0.333, 0, −0.25) | 0.8562 | 1.0745 | 1.4510 | 3.9999 | 4.2788 | 4.5494 |
| (0.333, 0, 0.25) | 0.8564 | 1.0737 | 1.4517 | 4.0007 | 4.2820 | 4.5256 |
| (0.5, 0, 0) | 0.8661 | 1.1090 | 1.4168 | 4.0008 | 4.3263 | 4.5529 |
| (0.333, 0, 0) | 0.8561 | 1.0738 | 1.4506 | 4.0024 | 4.2793 | 4.5403 |

BoltzTraP2 returned 1.5232 eV for the valence band's top and 3.9718 eV for the conduction band's bottom. Their difference is a gap of 2.449 eV, against 2.459 eV in the run that relaxed the cell, which had rVV10 and other settings. A semilocal gap is too narrow, and a hybrid functional widens it by mixing in exact exchange. In separate runs in our DFT code, the dielectric-dependent hybrid of r²SCAN made this state's gap 2.948 eV wider than r²SCAN did, so for transport the two sides were moved that much further apart. That matters only for carriers that heat excites across it, and leaves the masses as they are.

A series can swing between its points, so 40 further k-points beside the edges were calculated and kept out of the fit:

| k | V1 calculated | V1 fitted | C1 calculated | C1 fitted |
| --- | --- | --- | --- | --- |
| (−0.012, −0.007, 0.007) | 1.5216 | 1.5216 | 4.0090 | 4.0089 |
| (−0.009, 0.019, −0.039) | 1.5216 | 1.5216 | 4.0087 | 4.0086 |
| (0.032, −0.047, −0.024) | 1.5203 | 1.5203 | 4.0055 | 4.0062 |
| (0.059, 0.038, −0.102) | 1.5191 | 1.5191 | 4.0085 | 4.0076 |
| (−0.012, −0.007, 0.257) | 1.5224 | 1.5224 | 4.0071 | 4.0070 |
| (−0.009, 0.019, 0.211) | 1.5221 | 1.5221 | 4.0062 | 4.0065 |
| (0.032, −0.047, 0.226) | 1.5210 | 1.5210 | 4.0069 | 4.0065 |
| (0.059, 0.038, 0.148) | 1.5195 | 1.5195 | 4.0070 | 4.0065 |
| (−0.012, −0.007, −0.493) | 1.5231 | 1.5231 | 4.0049 | 4.0049 |
| (−0.009, 0.019, 0.461) | 1.5230 | 1.5230 | 4.0045 | 4.0045 |
| (0.032, −0.047, 0.476) | 1.5218 | 1.5218 | 4.0031 | 4.0033 |
| (0.059, 0.038, 0.398) | 1.5205 | 1.5205 | 4.0043 | 4.0040 |
| (−0.012, 0.159, 0.257) | 1.5176 | 1.5177 | 3.9900 | 3.9902 |
| (−0.009, 0.185, 0.211) | 1.5161 | 1.5162 | 3.9875 | 3.9874 |
| (0.032, 0.12, 0.226) | 1.5194 | 1.5194 | 3.9969 | 3.9970 |
| (0.059, 0.205, 0.148) | 1.5132 | 1.5133 | 3.9898 | 3.9896 |
| (−0.012, 0.159, −0.493) | 1.5183 | 1.5183 | 3.9937 | 3.9938 |
| (−0.009, 0.185, 0.461) | 1.5170 | 1.5170 | 3.9906 | 3.9907 |
| (0.032, 0.12, 0.476) | 1.5201 | 1.5201 | 3.9986 | 3.9984 |
| (0.059, 0.205, 0.398) | 1.5142 | 1.5142 | 3.9910 | 3.9909 |
| (0.155, 0.493, 0.007) | 1.4848 | 1.4848 | 3.9743 | 3.9744 |
| (0.158, −0.481, −0.039) | 1.4839 | 1.4839 | 3.9737 | 3.9737 |
| (0.199, 0.453, −0.024) | 1.4740 | 1.4740 | 3.9761 | 3.9761 |
| (0.226, −0.462, −0.102) | 1.4650 | 1.4649 | 3.9732 | 3.9732 |
| (0.155, −0.341, 0.007) | 1.4867 | 1.4867 | 3.9732 | 3.9732 |
| (0.158, −0.315, −0.039) | 1.4869 | 1.4869 | 3.9735 | 3.9734 |
| (0.199, −0.38, −0.024) | 1.4737 | 1.4737 | 3.9719 | 3.9720 |
| (0.226, −0.295, −0.102) | 1.4682 | 1.4682 | 3.9734 | 3.9730 |
| (0.155, −0.341, −0.243) | 1.4876 | 1.4875 | 3.9739 | 3.9739 |
| (0.158, −0.315, −0.289) | 1.4880 | 1.4880 | 3.9749 | 3.9748 |
| (0.199, −0.38, −0.274) | 1.4748 | 1.4747 | 3.9738 | 3.9740 |
| (0.226, −0.295, −0.352) | 1.4696 | 1.4696 | 3.9760 | 3.9757 |
| (0.322, 0.493, 0.007) | 1.4325 | 1.4325 | 3.9741 | 3.9741 |
| (0.325, −0.481, −0.039) | 1.4312 | 1.4312 | 3.9734 | 3.9735 |
| (0.365, 0.453, −0.024) | 1.4188 | 1.4187 | 3.9758 | 3.9757 |
| (0.392, −0.462, −0.102) | 1.4102 | 1.4102 | 3.9740 | 3.9740 |
| (0.488, 0.493, 0.007) | 1.3945 | 1.3945 | 3.9743 | 3.9743 |
| (0.491, −0.481, −0.039) | 1.3944 | 1.3945 | 3.9744 | 3.9744 |
| (−0.468, 0.453, −0.024) | 1.3958 | 1.3959 | 3.9745 | 3.9746 |
| (−0.441, −0.462, −0.102) | 1.3998 | 1.3998 | 3.9752 | 3.9752 |

Over all the bands, weighted by how near each level is to its edge, the root mean square miss is 0.2 meV. The series overshoots the calculated edges by 1 meV at most.

### Valleys and band edges

A valley is a minimum of a band's distance from the gap. Minima with a barrier of under 15 meV between them count as one valley, which is placed at a point of symmetry if it holds one, and its depth is that of its lowest point. These lie within 0.3 eV of their edge. Copies are those that symmetry makes, less any that are joined in that way, and more copies or bands hold more carriers at the same energy.

| Carriers | k | Depth (eV) | Copies | Bands |
| --- | --- | --- | --- | --- |
| holes | (0, 0, 0.5) | 0.000 | 1 | 1 |
| electrons | (0.5, 0.5, 0) | 0.000 | 1 | 1 |
| electrons | (0, 0, 0) | 0.152 | 1 | 1 |

The highest valence band is 0.13 eV wide among the calculated points, and the lowest conduction band 0.04 eV.

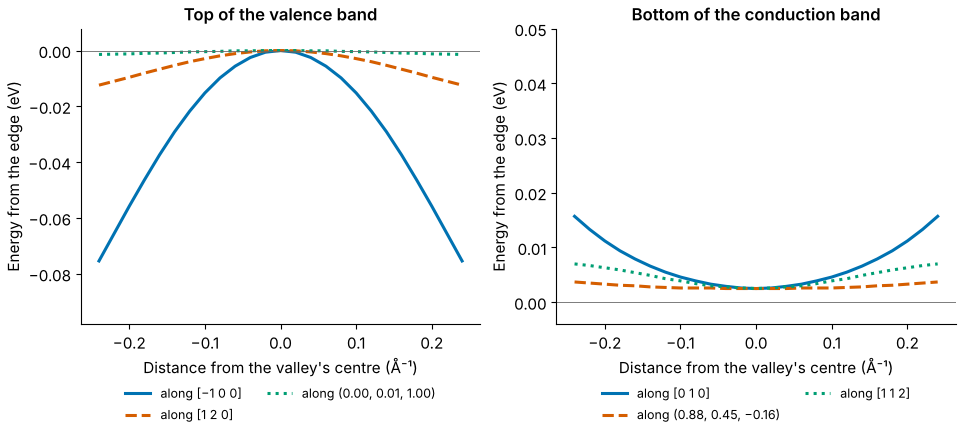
The interpolated bands of Cs2KZn6H12Au3N6O30 (F1) near each edge, in r²SCAN, along the three principal axes of that side's conductivity. Thick lines are the band at the edge, and thin ones any of the next three that come into view. The two panels have their own scales.

The band at the holes' edge, in eV from that edge, through k = (0, 0, 0.5):

| Distance (Å⁻¹) | Along [−1 0 0] | Along [1 2 0] | Along (0.00, 0.01, 1.00) |
| --- | --- | --- | --- |
| −0.24 | −0.0754 | −0.0124 | −0.0014 |
| −0.22 | −0.0656 | −0.0110 | −0.0013 |
| −0.20 | −0.0558 | −0.0096 | −0.0012 |
| −0.18 | −0.0464 | −0.0081 | −0.0010 |
| −0.16 | −0.0374 | −0.0067 | −0.0009 |
| −0.14 | −0.0291 | −0.0053 | −0.0007 |
| −0.12 | −0.0217 | −0.0040 | −0.0005 |
| −0.10 | −0.0152 | −0.0029 | −0.0004 |
| −0.08 | −0.0098 | −0.0019 | −0.0003 |
| −0.06 | −0.0056 | −0.0011 | −0.0001 |
| −0.04 | −0.0025 | −0.0005 | −0.0001 |
| −0.02 | −0.0006 | −0.0001 | 0.0000 |
| 0.00 | 0.0000 | 0.0000 | 0.0000 |
| 0.02 | −0.0006 | −0.0001 | 0.0000 |
| 0.04 | −0.0025 | −0.0005 | −0.0001 |
| 0.06 | −0.0056 | −0.0011 | −0.0001 |
| 0.08 | −0.0098 | −0.0019 | −0.0003 |
| 0.10 | −0.0152 | −0.0029 | −0.0004 |
| 0.12 | −0.0217 | −0.0040 | −0.0005 |
| 0.14 | −0.0291 | −0.0053 | −0.0007 |
| 0.16 | −0.0374 | −0.0067 | −0.0009 |
| 0.18 | −0.0464 | −0.0081 | −0.0010 |
| 0.20 | −0.0558 | −0.0096 | −0.0012 |
| 0.22 | −0.0656 | −0.0110 | −0.0013 |
| 0.24 | −0.0754 | −0.0124 | −0.0014 |

Its rise is its mean move away from the gap at ±0.04 Å⁻¹, and a parabola has m/mₑ = 3.81 eV Å² × k² over that rise. These masses are the fitted series' at this one point, and the next section's average over all the warm carriers.

| Along | Rise (meV) | Mass (mₑ) |
| --- | --- | --- |
| [−1 0 0] | 2.50 | 2.4 |
| [1 2 0] | 0.50 | 12 |
| (0.00, 0.01, 1.00) | 0.10 | flat |

The band at the electrons' edge, in eV from that edge, through k = (0.5, 0.5, 0):

| Distance (Å⁻¹) | Along [0 1 0] | Along (0.88, 0.45, −0.16) | Along [1 1 2] |
| --- | --- | --- | --- |
| −0.24 | 0.0157 | 0.0037 | 0.0070 |
| −0.22 | 0.0133 | 0.0035 | 0.0067 |
| −0.20 | 0.0112 | 0.0033 | 0.0063 |
| −0.18 | 0.0094 | 0.0031 | 0.0059 |
| −0.16 | 0.0079 | 0.0030 | 0.0054 |
| −0.14 | 0.0066 | 0.0028 | 0.0049 |
| −0.12 | 0.0055 | 0.0027 | 0.0043 |
| −0.10 | 0.0046 | 0.0026 | 0.0039 |
| −0.08 | 0.0039 | 0.0026 | 0.0034 |
| −0.06 | 0.0033 | 0.0026 | 0.0030 |
| −0.04 | 0.0029 | 0.0025 | 0.0028 |
| −0.02 | 0.0026 | 0.0025 | 0.0026 |
| 0.00 | 0.0025 | 0.0025 | 0.0025 |
| 0.02 | 0.0026 | 0.0025 | 0.0026 |
| 0.04 | 0.0029 | 0.0025 | 0.0028 |
| 0.06 | 0.0033 | 0.0026 | 0.0030 |
| 0.08 | 0.0039 | 0.0026 | 0.0034 |
| 0.10 | 0.0046 | 0.0026 | 0.0039 |
| 0.12 | 0.0055 | 0.0027 | 0.0043 |
| 0.14 | 0.0066 | 0.0028 | 0.0049 |
| 0.16 | 0.0079 | 0.0030 | 0.0054 |
| 0.18 | 0.0094 | 0.0031 | 0.0059 |
| 0.20 | 0.0112 | 0.0033 | 0.0063 |
| 0.22 | 0.0133 | 0.0035 | 0.0067 |
| 0.24 | 0.0157 | 0.0037 | 0.0070 |

Its rises and masses are found in the same way.

| Along | Rise (meV) | Mass (mₑ) |
| --- | --- | --- |
| [0 1 0] | 0.40 | 15 |
| (0.88, 0.45, −0.16) | 0.00 | flat |
| [1 1 2] | 0.30 | 20 |

### Effective masses

The mass that counts for conduction averages over every valley and band that the carriers occupy. With one time τ between collisions, σ = ne²τ/m, so the calculated σ/τ and n give the tensor 1/m without any knowledge of τ.

For holes at 300 K, BoltzTraP2 returned these densities and conductivities, with σ/τ in 10¹⁶ S/(m s):

| Fermi level into the band (eV) | Holes per cm³ | xx | xy | xz | yy | yz | zz |
| --- | --- | --- | --- | --- | --- | --- | --- |
| −0.280 | 1.21×10¹⁶ | 0.0107 | −0.0003 | 0.0000 | 0.0005 | 0.0000 | 0.0000 |
| −0.260 | 2.63×10¹⁶ | 0.0231 | −0.0007 | −0.0001 | 0.0011 | 0.0000 | 0.0000 |
| −0.240 | 5.70×10¹⁶ | 0.0501 | −0.0015 | −0.0002 | 0.0025 | 0.0000 | 0.0000 |
| −0.220 | 1.24×10¹⁷ | 0.1087 | −0.0034 | −0.0005 | 0.0053 | 0.0000 | 0.0001 |
| −0.200 | 2.68×10¹⁷ | 0.2355 | −0.0073 | −0.0010 | 0.0116 | 0.0000 | 0.0002 |
| −0.180 | 5.81×10¹⁷ | 0.5104 | −0.0157 | −0.0021 | 0.0251 | −0.0001 | 0.0003 |
| −0.160 | 1.26×10¹⁸ | 1.1056 | −0.0341 | −0.0046 | 0.0544 | −0.0002 | 0.0007 |
| −0.140 | 2.72×10¹⁸ | 2.3931 | −0.0737 | −0.0100 | 0.1176 | −0.0005 | 0.0015 |
| −0.120 | 5.89×10¹⁸ | 5.1715 | −0.1588 | −0.0216 | 0.2537 | −0.0010 | 0.0033 |
| −0.100 | 1.27×10¹⁹ | 11.1359 | −0.3405 | −0.0465 | 0.5442 | −0.0022 | 0.0071 |
| −0.080 | 2.72×10¹⁹ | 23.7988 | −0.7208 | −0.0996 | 1.1537 | −0.0047 | 0.0151 |
| −0.060 | 5.74×10¹⁹ | 50.0664 | −1.4864 | −0.2097 | 2.3868 | −0.0097 | 0.0312 |

Between those rows, the 1.0×10¹⁷ holes per cm³ of a net doping of 10¹⁷ have this σ/τ, in the same unit:

```
    0.087921    -0.002711    -0.000367
   -0.002711     0.004326    -0.000017
   -0.000367    -0.000017     0.000057
```

Dividing by ne²/mₑ = 0.2818, also in that unit, gives 1/m in 1/mₑ:

```
    0.31200    -0.00962    -0.00130
   -0.00962     0.01535    -0.00006
   -0.00130    -0.00006     0.00020
```

Its principal masses are 3.2 along [1 0 0], over 30 along [1 2 0] and over 30 along (0.00, 0.01, 1.00). The conductivity mass of grains side by side is their harmonic mean, 9.16 mₑ. The Fermi level lies 0.225 eV from the edge, inside the gap, where one parabolic band of free electrons would hold 4.09×10¹⁵ per cm³. The density-of-states mass is therefore (1.00×10¹⁷/4.09×10¹⁵)^(2/3) = 8.42 mₑ.

With four different tenths of the k-points left out of the fit, though never the two at the edges, the conductivity mass is 9.136, 9.150, 9.149 and 9.139. Its largest change, 0.023 mₑ, is taken as the error from the sampling.

For electrons at 300 K, BoltzTraP2 returned these densities and conductivities, with σ/τ in 10¹⁶ S/(m s):

| Fermi level into the band (eV) | Electrons per cm³ | xx | xy | xz | yy | yz | zz |
| --- | --- | --- | --- | --- | --- | --- | --- |
| −0.300 | 1.40×10¹⁶ | 0.0004 | −0.0005 | 0.0000 | 0.0011 | 0.0000 | 0.0001 |
| −0.280 | 3.04×10¹⁶ | 0.0009 | −0.0011 | −0.0001 | 0.0024 | 0.0001 | 0.0002 |
| −0.260 | 6.59×10¹⁶ | 0.0019 | −0.0024 | −0.0001 | 0.0053 | 0.0001 | 0.0004 |
| −0.240 | 1.43×10¹⁷ | 0.0041 | −0.0051 | −0.0003 | 0.0115 | 0.0003 | 0.0008 |
| −0.220 | 3.09×10¹⁷ | 0.0088 | −0.0111 | −0.0006 | 0.0249 | 0.0006 | 0.0017 |
| −0.200 | 6.71×10¹⁷ | 0.0191 | −0.0241 | −0.0013 | 0.0539 | 0.0014 | 0.0037 |
| −0.180 | 1.45×10¹⁸ | 0.0413 | −0.0523 | −0.0028 | 0.1169 | 0.0030 | 0.0079 |
| −0.160 | 3.15×10¹⁸ | 0.0894 | −0.1132 | −0.0061 | 0.2530 | 0.0066 | 0.0172 |
| −0.140 | 6.81×10¹⁸ | 0.1933 | −0.2446 | −0.0133 | 0.5470 | 0.0142 | 0.0371 |
| −0.120 | 1.47×10¹⁹ | 0.4166 | −0.5274 | −0.0286 | 1.1789 | 0.0305 | 0.0799 |
| −0.100 | 3.17×10¹⁹ | 0.8920 | −1.1297 | −0.0611 | 2.5245 | 0.0653 | 0.1706 |
| −0.080 | 6.76×10¹⁹ | 1.8832 | −2.3871 | −0.1286 | 5.3310 | 0.1375 | 0.3585 |

Between those rows, the 1.0×10¹⁷ electrons per cm³ of a net doping of 10¹⁷ have this σ/τ, in the same unit:

```
    0.002844    -0.003598    -0.000195
   -0.003598     0.008046     0.000208
   -0.000195     0.000208     0.000546
```

Dividing by ne²/mₑ = 0.2818, also in that unit, gives 1/m in 1/mₑ:

```
    0.01009    -0.01277    -0.00069
   -0.01277     0.02855     0.00074
   -0.00069     0.00074     0.00194
```

Its principal masses are 28 along [0 1 0], over 30 along (0.88, 0.45, −0.16) and over 30 along [1 1 2]. The conductivity mass of grains side by side is their harmonic mean, 73.9 mₑ, which says only that the band is flat and its carriers are localised. The Fermi level lies 0.249 eV from the edge, inside the gap, where one parabolic band of free electrons would hold 1.63×10¹⁵ per cm³. The density-of-states mass is therefore (1.00×10¹⁷/1.63×10¹⁵)^(2/3) = 15.5 mₑ.

With four different tenths of the k-points left out of the fit, though never the two at the edges, the conductivity mass is 73.78, 73.64, 74.12 and 75.57. Its largest change, 1.6 mₑ, is taken as the error from the sampling. BoltzTraP2's four fits and sums, for both carriers, took 11 s on 4 CPUs (AMD EPYC).

Hotter carriers reach further from the edge, where a band is no longer a parabola and other valleys begin:

| Carriers | T (K) | Lightest | Middle | Heaviest | Conductivity mass | Density-of-states mass |
| --- | --- | --- | --- | --- | --- | --- |
| holes | 300 | 3.20 | over 30 | over 30 | 9.16 | 8.42 |
| holes | 600 | 4.63 | over 30 | over 30 | 13.4 | 6.08 |
| holes | 900 | 6.32 | over 30 | over 30 | 18.3 | 4.80 |
| electrons | 300 | 28.5 | over 30 | over 30 | over 30 | 15.5 |
| electrons | 600 | over 30 | over 30 | over 30 | over 30 | 9.23 |
| electrons | 900 | over 30 | over 30 | over 30 | over 30 | 6.65 |

### Polarons

A carrier in a polar crystal polarises the ions round it, and drags that cloud along. The coupling comes from the gap between the electronic permittivity ε∞ and the static one ε₀, which were calculated with the infrared response:

```
    2.772     0.047    -0.120
    0.047     2.865    -0.054
   -0.120    -0.054     2.579
```

```
    6.871     0.514     0.285
    0.514     5.546    -0.098
    0.285    -0.098     5.733
```

For long waves along x, y and z the longitudinal modes are the zeros of ε(ω), and each contributes a part of 1/ε∞ − 1/ε₀, here divided by three for the mean over the directions. The strongest are:

| Wave along | Energy (meV) | Frequency (THz) | Part of 1/ε∞ − 1/ε₀ |
| --- | --- | --- | --- |
| z | 20.6 | 4.98 | 0.0046 |
| z | 39.3 | 9.50 | 0.0042 |
| z | 15.6 | 3.76 | 0.0033 |
| x | 42.2 | 10.20 | 0.0033 |
| x | 20.6 | 4.98 | 0.0032 |
| z | 20.0 | 4.83 | 0.0028 |
| z | 6.3 | 1.52 | 0.0027 |
| z | 19.5 | 4.72 | 0.0024 |
| y | 20.0 | 4.83 | 0.0024 |
| z | 186.8 | 45.17 | 0.0024 |
| z | 14.8 | 3.57 | 0.0023 |
| x | 12.7 | 3.06 | 0.0023 |
| y | 11.5 | 2.77 | 0.0023 |
| x | 26.5 | 6.41 | 0.0021 |
| x | 15.5 | 3.76 | 0.0021 |
| z | 26.4 | 6.39 | 0.0020 |
| y | 169.3 | 40.94 | 0.0019 |
| x | 31.0 | 7.49 | 0.0019 |
| x | 9.2 | 2.23 | 0.0018 |
| y | 45.7 | 11.04 | 0.0018 |
| y | 19.0 | 4.59 | 0.0017 |
| x | 66.7 | 16.13 | 0.0017 |
| z | 169.4 | 40.95 | 0.0016 |
| y | 179.8 | 43.47 | 0.0016 |
| y | 28.9 | 6.98 | 0.0016 |
| y | 80.3 | 19.41 | 0.0015 |
| x | 20.0 | 4.84 | 0.0015 |
| y | 50.8 | 12.28 | 0.0015 |
| y | 37.7 | 9.11 | 0.0015 |
| y | 69.7 | 16.86 | 0.0015 |

All of them add up to 0.1991. They are replaced by the one phonon that a slow carrier would absorb as often, which is 23.5 meV at 300 K.

The electrons have a mass over 30, so they are localised already, and the models of a polaron and a hydrogen-like dopant don't apply to them.

For holes, with their conductivity mass at 300 K, Fröhlich's coupling is α = (1/ε∞ − 1/ε₀) √(m Ry/ħω) = 0.1991 × √(9.16 × 13.606/0.0235) = 14.49. Feynman's model ties the carrier by a spring to a second particle that stands for the cloud, and chooses its two frequencies v and w, in units of ω, to make the energy least. At 0 K they are 27.97 and 1.08, which binds the polaron by 591 meV. At 300 K the free energy is least for 33.08 and 2.43. The length √(ħ/mω) is 5.9 Å, so the radius is 5.9 × √(3v/(2(v² − w²))) = 1.3 Å. That is under 5 Å, no more than a few bonds, so the continuum fails: its binding isn't to be believed, and its mass and mobility aren't given. Such a carrier is likely to trap itself on one site and move by hopping.

| Carriers | T (K) | Phonon (meV) | α | v | w | Radius (Å) |
| --- | --- | --- | --- | --- | --- | --- |
| holes | 300 | 23.5 | 14.49 | 33.08 | 2.43 | 1.3 |
| holes | 600 | 24.9 | 14.09 | 36.20 | 6.16 | 1.2 |
| holes | 900 | 25.1 | 14.02 | 41.94 | 11.08 | 1.1 |

The model takes one round, parabolic band, with its mass at 300 K in every row, and one phonon, and leaves out the short-range pull of the lattice, which can trap a carrier even where the radius is large.

### The undoped crystal, and its dopants

A band holds carriers as N = 2(m kT/2πħ²)^(3/2) levels at its edge would, with m the density-of-states mass above. Heat then excites nᵢ = √(N_c N_v) exp(−E_g/2kT) of each kind. The gap is 2.449 + 2.948 = 5.397 eV, with the correction from the dielectric-dependent hybrid of r²SCAN, and is kept at its value for atoms at rest. Hybrids differ in how much exact exchange they mix in, and so in the gap. In the calculation of this polymorph's optics, HSE06 widens it by 3.454 − 2.459 = 0.995 eV. That would multiply nᵢ at 300 K by exp((2.948 − 0.995) eV/2kT), which is about 2.5×10¹⁶, and shows how uncertain nᵢ is.

| T (K) | N_c (per cm³) | N_v (per cm³) | E_g/2kT | nᵢ (per cm³) | Fermi level above the valence top (eV) |
| --- | --- | --- | --- | --- | --- |
| 300 | 1.54×10²¹ | 6.14×10²⁰ | 104.37 | 4.55×10⁻²⁵ | 2.686 |
| 600 | 1.99×10²¹ | 1.06×10²¹ | 52.19 | 0.0315 | 2.682 |
| 900 | 2.24×10²¹ | 1.37×10²¹ | 34.79 | 1.36×10⁶ | 2.679 |

A singly charged acceptor that kept the band's shape would hold one of its holes as a hydrogen atom does. With the mean static permittivity of 6.050, it is bound by 13.606 eV × 9.16/6.050² = 3400 meV, at a radius of 0.529 Å × 6.050/9.16 = 0.35 Å. That is under 5 Å, too small for this picture, so the real level depends on the dopant and is likely to be deep.

### Limits

A mass's error bar is its largest change when a tenth of the k-points is left out of the fit. That covers the sampling alone, and not the functional or the model. Spin–orbit coupling is left out of F1-1, though heavy elements make up much of a band edge in the run that relaxed the cell, so that side's mass is uncertain. No Boltzmann mobility is given for holes. The holes' conductivity mass is over 3 electron masses, so they would go only about an atomic spacing between collisions, and band transport doesn't describe them. No Boltzmann mobility is given for electrons. The electrons' conductivity mass is over 3 electron masses, so they would go only about an atomic spacing between collisions, and band transport doesn't describe them. Whether the crystal can be doped is a question for its defects.
